# Inelastic neutron scattering: Li20Zr2Ti, polymorph F1

Li20Zr2Ti is treated as an alloy, with no charges.

The phonons here are calculated in the learned interatomic potential that was used for the structure search.

A neutron that creates a phonon loses that phonon's energy, so the scattering at each momentum transfer Q maps the spectrum. For one mode of angular frequency ω and eigenvector e, the strength is |Σ b·exp(−Q·U·Q/2)·(Q·e)/√m|²·(n + 1)·ħ/(2ω). Σ runs over the primitive cell's N atoms, b is the natural element's coherent scattering length in pymatgen's table, U the atom's mean square displacement, m its mass and n the mode's occupation. The dynamical matrix is taken at Q with the atoms' positions in its phases, so e already holds the phase factor through which the atoms interfere. S(Q, E) is the sum of the strengths in an energy bin, averaged over the directions of Q, and divided by N and by the bin's width. Modes under 0.1 THz are left out.

Polymorph F1's values are those of ordering F1-1 (P1, 23 atoms) alone. It stands for 100% of the weight at 300 K, which is its own and that of any other orderings that weren't calculated and are assigned to it. It is periodic, so disorder among the sites isn't included.

## Polymorph F1

The phonons are the learned potential's, from a supercell of 2921 atoms. In each of 40 shells of Q, 0.25 1/Å thick, 100 vectors were drawn at random. The table gives S(Q, E) in thousandths of fm² per meV and atom, averaged over ranges of Q in 1/Å. Empty rows are skipped. Below the optical modes the scattering comes from few of the vectors, and is the least sure. Warming fills the low modes, but its thermal factor also weakens every one-phonon line, so the warm spectrum can lie under the cold one at high energies.

| Energy (meV) | 20 K, Q 0 to 2 | 20 K, Q 2 to 4 | 20 K, Q 4 to 6 | 20 K, Q 6 to 8 | 20 K, Q 8 to 10 | 300 K, Q 2 to 10 |
| --- | --- | --- | --- | --- | --- | --- |
| 0.0 to 1.1 | 0.7 | 0.8 | 0.9 | 29.8 | 72.6 | 108.6 |
| 1.1 to 2.2 | 0.8 | 3.6 | 8.9 | 27.2 | 25.4 | 90.7 |
| 2.2 to 3.3 | 0.3 | 5.5 | 6.3 | 27.3 | 39.3 | 66.2 |
| 3.3 to 4.4 | 0.5 | 5.8 | 10.8 | 17.6 | 24.8 | 48.9 |
| 4.4 to 5.5 | 0.3 | 5.0 | 9.3 | 14.8 | 25.1 | 34.2 |
| 5.5 to 6.6 | 0.4 | 4.6 | 8.3 | 22.4 | 30.9 | 34.3 |
| 6.6 to 7.8 | 0.4 | 5.1 | 14.8 | 26.8 | 29.3 | 34.1 |
| 7.8 to 8.9 | 0.3 | 6.2 | 14.9 | 28.8 | 30.6 | 31.8 |
| 8.9 to 10.0 | 0.6 | 7.7 | 15.6 | 30.1 | 37.1 | 32.0 |
| 10.0 to 11.1 | 1.3 | 17.7 | 36.0 | 58.5 | 81.0 | 73.0 |
| 11.1 to 12.2 | 1.0 | 11.6 | 29.6 | 50.7 | 62.0 | 51.6 |
| 12.2 to 13.3 | 0.7 | 11.2 | 24.6 | 44.5 | 54.7 | 39.3 |
| 13.3 to 14.4 | 0.6 | 14.7 | 26.6 | 47.2 | 63.6 | 40.4 |
| 14.4 to 15.5 | 0.6 | 13.6 | 29.7 | 44.4 | 62.5 | 36.7 |
| 15.5 to 16.6 | 0.7 | 14.7 | 33.4 | 55.2 | 55.6 | 36.2 |
| 16.6 to 17.7 | 0.7 | 16.1 | 34.6 | 62.8 | 71.0 | 39.1 |
| 17.7 to 18.8 | 0.7 | 13.1 | 28.9 | 46.8 | 47.7 | 27.5 |
| 18.8 to 19.9 | 0.9 | 13.3 | 29.4 | 48.7 | 49.8 | 27.9 |
| 19.9 to 21.1 | 0.9 | 14.0 | 34.6 | 50.7 | 60.4 | 30.6 |
| 21.1 to 22.2 | 1.0 | 14.0 | 31.5 | 49.1 | 61.7 | 28.0 |
| 22.2 to 23.3 | 1.0 | 14.9 | 32.2 | 46.2 | 59.3 | 26.7 |
| 23.3 to 24.4 | 0.9 | 12.7 | 30.2 | 42.1 | 51.7 | 21.2 |
| 24.4 to 25.5 | 1.2 | 12.3 | 31.0 | 38.6 | 48.0 | 19.7 |
| 25.5 to 26.6 | 1.4 | 12.2 | 29.1 | 43.5 | 47.9 | 18.4 |
| 26.6 to 27.7 | 1.5 | 13.6 | 29.2 | 55.1 | 55.6 | 20.4 |
| 27.7 to 28.8 | 1.7 | 11.8 | 26.6 | 41.4 | 53.6 | 19.7 |
| 28.8 to 29.9 | 1.6 | 8.2 | 19.9 | 31.4 | 37.2 | 12.7 |
| 29.9 to 31.0 | 1.8 | 6.7 | 21.2 | 27.4 | 26.8 | 10.8 |
| 31.0 to 32.1 | 1.7 | 7.6 | 17.7 | 18.8 | 24.5 | 8.3 |
| 32.1 to 33.2 | 1.7 | 8.7 | 16.2 | 20.6 | 36.2 | 8.7 |
| 33.2 to 34.3 | 2.0 | 8.0 | 21.4 | 23.7 | 34.8 | 9.5 |
| 34.3 to 35.5 | 2.0 | 9.4 | 20.4 | 29.3 | 33.2 | 10.5 |
| 35.5 to 36.6 | 1.9 | 7.3 | 15.3 | 23.7 | 21.3 | 7.3 |
| 36.6 to 37.7 | 2.3 | 7.4 | 17.1 | 23.7 | 23.7 | 7.6 |
| 37.7 to 38.8 | 3.6 | 13.9 | 29.7 | 35.1 | 41.6 | 12.7 |
| 38.8 to 39.9 | 4.3 | 12.7 | 26.7 | 41.2 | 38.9 | 12.6 |
| 39.9 to 41.0 | 1.3 | 3.0 | 5.8 | 9.7 | 13.4 | 3.1 |
| 41.0 to 42.1 | 0.4 | 1.0 | 4.7 | 6.9 | 9.7 | 2.0 |
| 42.1 to 43.2 | 0.2 | 0.1 | 0.4 | 0.7 | 1.3 | 0.2 |

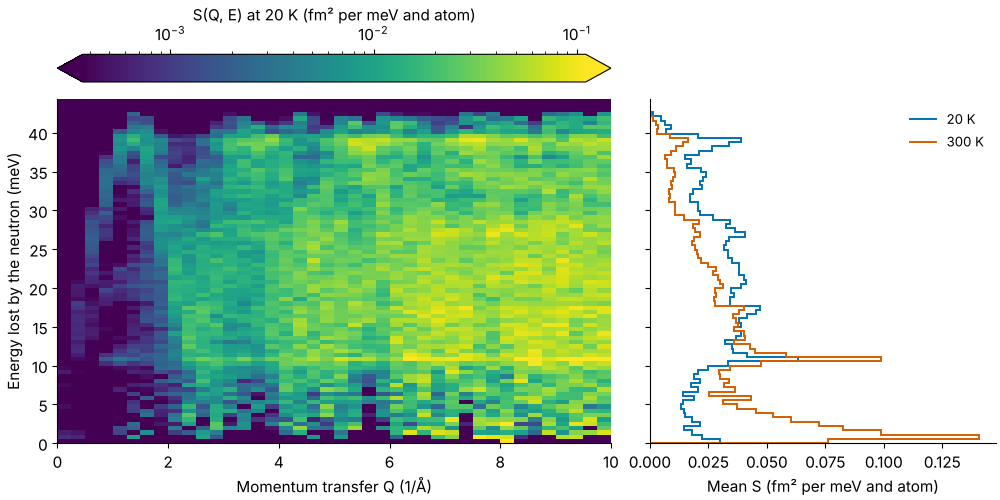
The coherent one-phonon scattering by a powder of F1 at 20 K (left, on a logarithmic scale), and its mean over Q from 2 to 10 1/Å at two temperatures (right). The speckle comes from sampling 100 vectors in each shell of Q.

These are the peaks of the mean spectrum at 20 K. A peak is a bin, 0.55 meV wide, that stands over three combined standard errors above the dip between it and any higher one. The search starts after the first bin that lies wholly above 0.1 THz, and at most the ten highest are listed.

| Energy (meV) | THz | S (fm² per meV and atom) | Standard error of S over ten batches of directions |
| --- | --- | --- | --- |
| 10.8 | 2.61 | 0.0631 | ±0.0022 |
| 17.5 | 4.22 | 0.0469 | ±0.0016 |
| 20.8 | 5.02 | 0.0410 | ±0.0018 |
| 26.9 | 6.50 | 0.0405 | ±0.0016 |
| 34.6 | 8.37 | 0.0241 | ±0.0016 |
| 39.1 | 9.44 | 0.0390 | ±0.0016 |

## Limits

As a test, six supercells were drawn from the harmonic phonons' own distribution of displacements, with zero-point motion. This is the rms force that the harmonic constants miss in them, as a share of the whole, at the first of 100, 300 and 600 K where it passes 40%. The test's supercell is smaller than the phonons', and has harmonic constants of its own. A large share need not shift an element's mean frequency much.

| T (K) | All atoms of F1 | Li | Ti | Zr |
| --- | --- | --- | --- | --- |
| 600 | 38% | 44% | 27% | 27% |

The bars cover the sampling alone. Incoherent scattering, absorption, scattering by several phonons and the modes' widths are left out, as is which Q and E an instrument can reach. For Li in F1 44% of the rms force isn't harmonic at 600 K, so that element's motion is rough from there.
